# Powder patterns and thermal motion: Sc3Si2As3F32, polymorph S1

DFT here is VASP in r²SCAN+rVV10.

The nominal charges in Sc3Si2As3F32 are Sc +3, Si +4, As +5 and F -1.

The phonons here are calculated in the learned interatomic potential that was used for the structure search.

A powder pattern is how a laboratory would recognise the phase. The lines' places follow from the cell by Bragg's law, λ = 2d sin θ, and their strengths from the structure factor F = Σ f·exp(−2π² g·U·g)·exp(2πi g·r), summed over the atoms. Here g is the reciprocal vector of length 1/d, r an atom's place, U its tensor of mean square displacements, and f its scattering strength. For X-rays f starts at the atomic number and falls with sin θ/λ, and for neutrons it's a fixed length, which doesn't grow with the atomic number. Both come from standard tables for neutral, natural atoms. The wavelength is set to λ = 1.5406 Å (copper Kα₁) throughout.

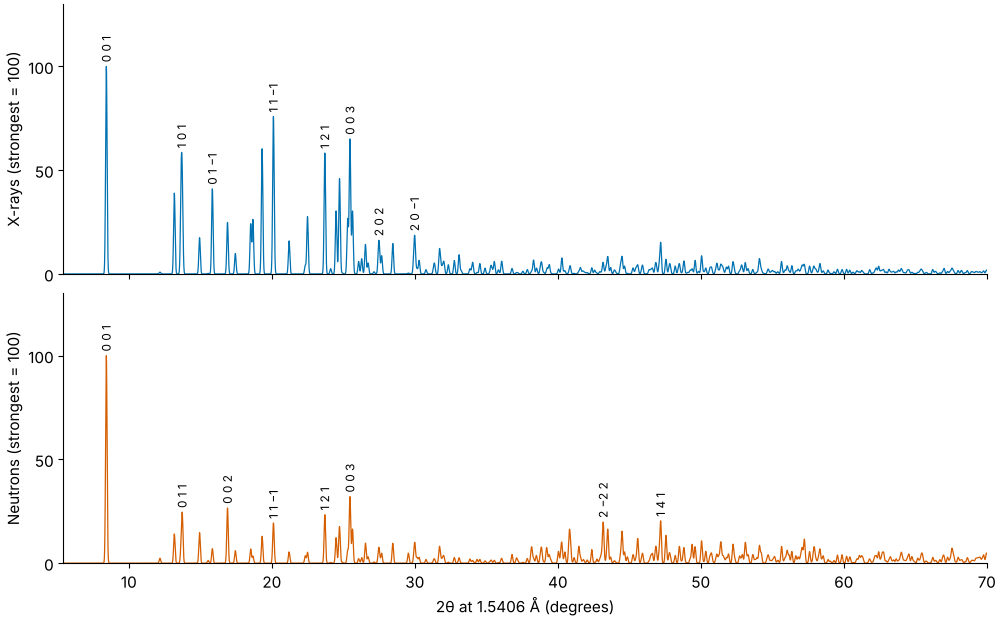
The calculated powder pattern of S1, for X-rays (top) and neutrons (bottom). Lines are given a full width of 0.12°, and some strong peaks are labelled, in the conventional cell of S1, by the reflection that adds the most at their top.

## Polymorph S1

DFT's static cell, in P1, has a = 7.304, b = 7.714 and c = 11.170 Å, with α = 76.6°, β = 71.7° and γ = 72.2°. No thermal expansion could be calculated for it, so that cell is used, and a warm sample's lines would shift.

### Thermal motion

An atom of mass m has U = Σ E·e·e*/(m·ω²), averaged over the mesh's wave vectors and summed over the branches, where E is a mode's energy with its zero-point part and e the atom's part of its eigenvector. These come from the learned potential's harmonic phonons, on a mesh of 10×8×6. A finite mesh misses a little of the longest waves' motion. At 300 K the distinct sites have the following, in Å², with B = 8π²U for the mean.

| Element and Wyckoff letter | x | y | z | Least U | Middle | Greatest | Mean U | B |
| --- | --- | --- | --- | --- | --- | --- | --- | --- |
| F a | 0.4663 | 0.7075 | 0.7939 | 0.0274 | 0.0651 | 0.0835 | 0.0587 | 4.63 |
| F a | 0.2492 | 0.9355 | 0.1517 | 0.0326 | 0.0616 | 0.1502 | 0.0814 | 6.43 |
| F a | 0.7542 | 0.3947 | 0.6748 | 0.0220 | 0.0484 | 0.1002 | 0.0568 | 4.49 |
| F a | 0.6112 | 0.5205 | 0.3926 | 0.0190 | 0.0275 | 0.0442 | 0.0302 | 2.39 |
| F a | 0.3210 | 0.9784 | 0.6642 | 0.0281 | 0.0337 | 0.0548 | 0.0389 | 3.07 |
| F a | 0.2778 | 0.3315 | 0.5108 | 0.0104 | 0.0194 | 0.0401 | 0.0233 | 1.84 |
| F a | 0.3594 | 0.8317 | 0.4246 | 0.0100 | 0.0198 | 0.0523 | 0.0273 | 2.16 |
| F a | 0.3217 | 0.1998 | 0.2936 | 0.0224 | 0.0332 | 0.0626 | 0.0394 | 3.11 |
| F a | 0.4345 | 0.5227 | 0.6074 | 0.0175 | 0.0300 | 0.0409 | 0.0295 | 2.33 |
| F a | 0.8447 | 0.6427 | 0.0478 | 0.0454 | 0.0921 | 0.1554 | 0.0976 | 7.71 |
| F a | 0.9368 | 0.4170 | 0.4414 | 0.0164 | 0.0290 | 0.0989 | 0.0481 | 3.80 |
| F a | 0.6989 | 0.6876 | 0.5274 | 0.0122 | 0.0238 | 0.0747 | 0.0369 | 2.91 |
| F a | 0.0469 | 0.7724 | 0.3722 | 0.0180 | 0.0281 | 0.0406 | 0.0289 | 2.28 |
| F a | 0.8965 | 0.9332 | 0.1533 | 0.0317 | 0.0808 | 0.1301 | 0.0809 | 6.39 |
| F a | 0.0244 | 0.2252 | 0.0579 | 0.0408 | 0.0693 | 0.0839 | 0.0647 | 5.11 |
| F a | 0.9464 | 0.1177 | 0.2977 | 0.0341 | 0.0397 | 0.0508 | 0.0416 | 3.28 |
| F a | 0.1797 | 0.5106 | 0.8954 | 0.0555 | 0.0871 | 0.1471 | 0.0966 | 7.62 |
| F a | 0.9576 | 0.8144 | 0.8232 | 0.0508 | 0.1001 | 0.1504 | 0.1005 | 7.93 |
| F a | 0.6789 | 0.2360 | 0.5362 | 0.0160 | 0.0230 | 0.0904 | 0.0431 | 3.41 |
| F a | 0.0377 | 0.6936 | 0.5923 | 0.0201 | 0.0275 | 0.0395 | 0.0290 | 2.29 |
| F a | 0.6144 | 0.0166 | 0.4336 | 0.0168 | 0.0190 | 0.0405 | 0.0254 | 2.01 |
| F a | 0.0368 | 0.0511 | 0.5269 | 0.0144 | 0.0164 | 0.0452 | 0.0253 | 2.00 |
| F a | 0.3478 | 0.5243 | 0.2753 | 0.0224 | 0.0346 | 0.0608 | 0.0393 | 3.10 |
| F a | 0.1519 | 0.4538 | 0.1629 | 0.0265 | 0.0611 | 0.1085 | 0.0654 | 5.16 |
| F a | 0.6298 | 0.2924 | 0.1833 | 0.0289 | 0.0742 | 0.1270 | 0.0767 | 6.06 |
| F a | 0.4440 | 0.2222 | 0.0564 | 0.0284 | 0.0653 | 0.1857 | 0.0931 | 7.35 |
| F a | 0.4648 | 0.5500 | 0.0401 | 0.0309 | 0.0595 | 0.1085 | 0.0663 | 5.24 |
| F a | 0.8551 | 0.5158 | 0.8532 | 0.0351 | 0.0971 | 0.2229 | 0.1184 | 9.35 |
| F a | 0.1928 | 0.9439 | 0.9058 | 0.0329 | 0.0617 | 0.1297 | 0.0747 | 5.90 |
| F a | 0.6688 | 0.9219 | 0.6849 | 0.0276 | 0.0371 | 0.0428 | 0.0358 | 2.83 |
| F a | 0.5455 | 0.8894 | 0.9206 | 0.0295 | 0.0725 | 0.1487 | 0.0835 | 6.60 |
| F a | 0.3957 | 0.1639 | 0.7824 | 0.0317 | 0.0602 | 0.1154 | 0.0691 | 5.46 |
| Si a | 0.0305 | 0.0506 | 0.1609 | 0.0334 | 0.0401 | 0.0511 | 0.0415 | 3.28 |
| Si a | 0.9580 | 0.6205 | 0.9061 | 0.0306 | 0.0690 | 0.0949 | 0.0648 | 5.12 |
| Sc a | 0.8543 | 0.9205 | 0.5053 | 0.0104 | 0.0232 | 0.0543 | 0.0293 | 2.31 |
| Sc a | 0.2715 | 0.6009 | 0.4528 | 0.0096 | 0.0148 | 0.0365 | 0.0203 | 1.60 |
| Sc a | 0.3179 | 0.0764 | 0.4774 | 0.0092 | 0.0143 | 0.0347 | 0.0194 | 1.53 |
| As a | 0.6957 | 0.4581 | 0.5338 | 0.0118 | 0.0157 | 0.0587 | 0.0287 | 2.27 |
| As a | 0.4254 | 0.9322 | 0.8056 | 0.0296 | 0.0351 | 0.0548 | 0.0398 | 3.15 |
| As a | 0.3997 | 0.3770 | 0.1539 | 0.0276 | 0.0317 | 0.0452 | 0.0348 | 2.75 |

| T (K) | Mean U of F | Mean U of Si | Mean U of Sc | Mean U of As |
| --- | --- | --- | --- | --- |
| 0 | 0.0061 | 0.0044 | 0.0023 | 0.0023 |
| 100 | 0.0204 | 0.0185 | 0.0083 | 0.0118 |
| 200 | 0.0386 | 0.0357 | 0.0155 | 0.0231 |
| 300 | 0.0571 | 0.0532 | 0.0230 | 0.0345 |
| 400 | 0.0757 | 0.0707 | 0.0305 | 0.0459 |
| 600 | 0.1132 | 0.1058 | 0.0455 | 0.0687 |
| 900 | 0.1695 | 0.1585 | 0.0682 | 0.1030 |

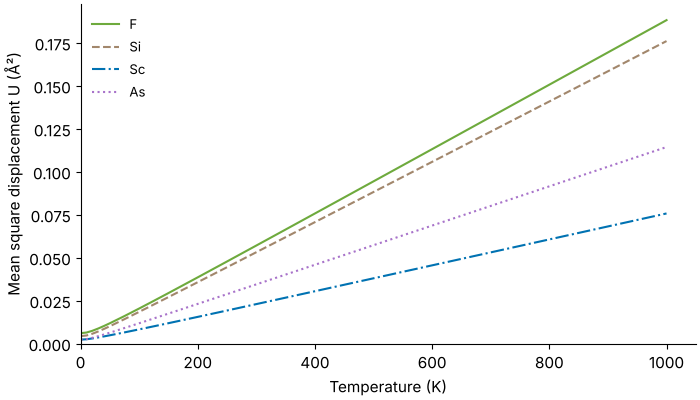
The harmonic mean square displacement along one direction in S1, averaged over directions and over each element's atoms. What remains at 0 K is zero-point motion.

### The strongest X-ray line, worked through

For 0 0 1, d = 10.4836 Å, so 2θ = 8.43° and sin θ/λ = 0.0477 per Å. Each element's sum is over its atoms in the calculated cell of 40, and holds their phases and thermal factors.

| Element | f (electrons) | Sum, real part | Imaginary part |
| --- | --- | --- | --- |
| F | 8.83 | −1.972 | 0.376 |
| Si | 13.48 | 1.350 | 0.291 |
| Sc | 20.20 | −2.924 | 0.398 |
| As | 32.34 | −0.063 | −0.324 |

Adding f times each sum gives |F| = 60.5 electrons. The line's strength is |F|² times the number of equivalent reflections, 2, times the Lorentz and polarisation factor (1 + cos²2θ)/(sin²θ·cos θ) = 367.5. Neutrons have the same form without the factor 1 + cos²2θ.

### Lines

From 2θ = 3.1° to 70°, 292 distinct reflections reach 1% of the strongest for X-rays or for neutrons. These are the 150 strongest. Reflections that overlap are listed apart.

| h k l | d (Å) | 2θ (°) | Equivalents | X-ray F (electrons) | X-ray strength (strongest = 100) | Neutron F (fm) | Neutron strength (strongest = 100) |
| --- | --- | --- | --- | --- | --- | --- | --- |
| 0 0 1 | 10.4836 | 8.43 | 2 | 60.5 | 100.0 | 42.3 | 100.0 |
| 1 0 0 | 6.7104 | 13.18 | 2 | 59.3 | 38.9 | 24.7 | 14.0 |
| 1 0 1 | 6.4775 | 13.66 | 2 | 63.7 | 41.8 | 18.5 | 7.3 |
| 0 1 1 | 6.4401 | 13.74 | 2 | 60.7 | 37.5 | 32.3 | 22.1 |
| 1 1 1 | 5.9221 | 14.95 | 2 | 45.1 | 17.4 | 28.7 | 14.7 |
| 0 1 −1 | 5.5899 | 15.84 | 2 | 73.4 | 41.0 | 20.9 | 7.0 |
| 0 0 2 | 5.2418 | 16.90 | 2 | 61.0 | 24.8 | 43.5 | 26.6 |
| 1 0 −1 | 5.0781 | 17.45 | 2 | 39.7 | 9.8 | 21.4 | 6.0 |
| 1 0 2 | 4.7860 | 18.52 | 2 | 65.8 | 23.9 | 24.1 | 6.8 |
| 1 1 2 | 4.7463 | 18.68 | 2 | 69.2 | 26.0 | 17.0 | 3.3 |
| 0 1 2 | 4.5902 | 19.32 | 2 | 109.1 | 60.3 | 34.6 | 12.9 |
| 1 1 −1 | 4.4129 | 20.11 | 2 | 114.0 | 60.5 | 37.4 | 14.0 |
| 1 −1 0 | 4.4066 | 20.13 | 2 | 61.1 | 17.3 | 24.5 | 6.0 |
| 1 −1 1 | 4.1859 | 21.21 | 2 | 61.8 | 15.9 | 24.5 | 5.4 |
| 0 1 −2 | 3.9763 | 22.34 | 2 | 32.7 | 4.0 | 20.8 | 3.5 |
| −1 1 1 | 3.9490 | 22.50 | 2 | 86.4 | 27.5 | 25.5 | 5.2 |
| 1 2 1 | 3.7500 | 23.71 | 2 | 132.7 | 58.2 | 56.6 | 23.3 |
| 0 2 0 | 3.6313 | 24.49 | 2 | 99.1 | 30.3 | 42.4 | 12.3 |
| 0 2 1 | 3.6028 | 24.69 | 2 | 49.6 | 7.5 | 26.4 | 4.7 |
| 2 1 1 | 3.5960 | 24.74 | 2 | 101.1 | 30.9 | 37.2 | 9.3 |
| 1 2 0 | 3.5950 | 24.75 | 2 | 57.8 | 10.1 | 27.9 | 5.2 |
| 1 −1 2 | 3.5171 | 25.30 | 2 | 95.1 | 26.1 | 30.5 | 6.0 |
| 1 0 3 | 3.4990 | 25.44 | 2 | 55.9 | 8.9 | 31.9 | 6.5 |
| 0 0 3 | 3.4945 | 25.47 | 2 | 142.0 | 57.4 | 64.7 | 26.6 |
| 2 0 1 | 3.4714 | 25.64 | 2 | 84.7 | 20.1 | 39.7 | 9.8 |
| 1 2 2 | 3.4702 | 25.65 | 2 | 60.1 | 10.1 | 32.4 | 6.5 |
| 2 1 2 | 3.4152 | 26.07 | 2 | 47.1 | 6.0 | 19.0 | 2.2 |
| 2 1 0 | 3.3879 | 26.28 | 2 | 52.4 | 7.3 | 21.0 | 2.6 |
| 2 0 0 | 3.3552 | 26.55 | 2 | 70.8 | 13.1 | 38.0 | 8.4 |
| 1 1 −2 | 3.3321 | 26.73 | 2 | 45.2 | 5.2 | 22.9 | 3.0 |
| −1 1 2 | 3.2453 | 27.46 | 2 | 61.6 | 9.2 | 29.9 | 4.9 |
| 2 0 2 | 3.2387 | 27.52 | 2 | 63.4 | 9.7 | 27.2 | 4.0 |
| 0 2 2 | 3.2200 | 27.68 | 2 | 60.5 | 8.7 | 29.7 | 4.8 |
| 1 2 −1 | 3.1336 | 28.46 | 2 | 80.7 | 14.7 | 43.1 | 9.5 |
| 2 2 1 | 3.0207 | 29.55 | 2 | 14.1 | 0.4 | 31.8 | 4.8 |
| 2 1 3 | 2.9836 | 29.92 | 2 | 50.5 | 5.1 | 19.4 | 1.8 |
| 0 1 −3 | 2.9790 | 29.97 | 2 | 39.7 | 3.2 | 17.7 | 1.5 |
| 2 0 −1 | 2.9765 | 30.00 | 2 | 76.4 | 11.8 | 38.9 | 7.0 |
| 1 2 3 | 2.9726 | 30.04 | 2 | 36.6 | 2.7 | 18.0 | 1.5 |
| 2 2 2 | 2.9610 | 30.16 | 2 | 34.0 | 2.3 | 23.9 | 2.6 |
| 2 1 −1 | 2.9474 | 30.30 | 2 | 57.6 | 6.5 | 24.7 | 2.8 |
| 1 −1 3 | 2.8536 | 31.32 | 2 | 41.1 | 3.1 | 18.0 | 1.4 |
| 2 2 0 | 2.8475 | 31.39 | 2 | 43.9 | 3.5 | 17.5 | 1.3 |
| 2 0 3 | 2.8185 | 31.72 | 2 | 78.0 | 10.8 | 42.6 | 7.6 |
| 1 0 −3 | 2.8114 | 31.80 | 2 | 49.1 | 4.3 | 7.5 | 0.2 |
| −1 2 1 | 2.8018 | 31.92 | 2 | 41.2 | 3.0 | 20.4 | 1.7 |
| 1 1 4 | 2.7657 | 32.34 | 2 | 50.9 | 4.4 | 11.4 | 0.5 |
| 0 2 3 | 2.7313 | 32.76 | 2 | 62.3 | 6.5 | 26.2 | 2.7 |
| 2 2 3 | 2.7046 | 33.10 | 2 | 75.3 | 9.2 | 25.9 | 2.6 |
| 1 2 −2 | 2.6306 | 34.05 | 2 | 55.9 | 4.8 | 16.6 | 1.0 |
| −2 1 1 | 2.5945 | 34.54 | 2 | 53.1 | 4.2 | 20.1 | 1.4 |
| 1 3 1 | 2.5681 | 34.91 | 2 | 44.1 | 2.8 | 17.8 | 1.1 |
| 2 0 −2 | 2.5391 | 35.32 | 2 | 50.8 | 3.6 | 14.0 | 0.7 |
| 2 1 4 | 2.5227 | 35.56 | 2 | 65.2 | 5.9 | 20.0 | 1.4 |
| 1 2 4 | 2.4884 | 36.07 | 2 | 51.8 | 3.6 | 8.5 | 0.2 |
| 0 3 1 | 2.4406 | 36.80 | 2 | 45.3 | 2.6 | 36.3 | 4.2 |
| 2 3 1 | 2.3585 | 38.13 | 2 | 19.1 | 0.4 | 33.7 | 3.4 |
| 0 1 −4 | 2.3549 | 38.19 | 2 | 21.9 | 0.6 | 34.6 | 3.6 |
| 0 2 −3 | 2.3479 | 38.30 | 2 | 75.0 | 6.6 | 26.4 | 2.1 |
| 0 3 2 | 2.3354 | 38.52 | 2 | 47.5 | 2.6 | 27.4 | 2.2 |
| 1 3 3 | 2.3200 | 38.78 | 2 | 49.9 | 2.9 | 37.6 | 4.1 |
| 3 0 1 | 2.3153 | 38.87 | 2 | 64.4 | 4.7 | 46.1 | 6.1 |
| 0 2 4 | 2.2951 | 39.22 | 2 | 25.9 | 0.8 | 44.4 | 5.6 |
| 3 0 2 | 2.2856 | 39.39 | 2 | 35.3 | 1.4 | 32.4 | 3.0 |
| 0 3 −1 | 2.2848 | 39.41 | 2 | 52.3 | 3.0 | 17.6 | 0.9 |
| 2 3 0 | 2.2504 | 40.03 | 2 | 20.3 | 0.4 | 36.1 | 3.6 |
| −1 2 3 | 2.2398 | 40.23 | 2 | 23.8 | 0.6 | 38.3 | 4.0 |
| 3 0 0 | 2.2368 | 40.29 | 2 | 83.3 | 7.3 | 51.4 | 7.1 |
| 1 −2 3 | 2.2258 | 40.50 | 2 | 35.1 | 1.3 | 43.5 | 5.1 |
| 3 2 3 | 2.2104 | 40.79 | 2 | 31.3 | 1.0 | 65.5 | 11.3 |
| 1 2 −3 | 2.2067 | 40.86 | 2 | 49.2 | 2.5 | 58.7 | 9.1 |
| 2 −2 1 | 2.1924 | 41.14 | 2 | 17.0 | 0.3 | 32.0 | 2.7 |
| −1 1 4 | 2.1761 | 41.46 | 2 | 33.2 | 1.1 | 55.7 | 7.9 |
| 1 0 5 | 2.1703 | 41.58 | 2 | 55.5 | 3.0 | 32.6 | 2.7 |
| 2 1 5 | 2.1314 | 42.37 | 2 | 56.2 | 3.0 | 51.3 | 6.5 |
| 0 1 5 | 2.1003 | 43.03 | 2 | 22.7 | 0.5 | 35.3 | 3.0 |
| 3 1 4 | 2.0945 | 43.16 | 2 | 56.2 | 2.9 | 42.6 | 4.3 |
| 1 2 5 | 2.0942 | 43.16 | 2 | 40.7 | 1.5 | 49.2 | 5.8 |
| 2 −2 2 | 2.0930 | 43.19 | 2 | 28.9 | 0.8 | 58.8 | 8.3 |
| 0 3 −2 | 2.0820 | 43.43 | 2 | 35.0 | 1.1 | 36.9 | 3.2 |
| 3 0 −1 | 2.0789 | 43.50 | 2 | 93.6 | 7.8 | 79.5 | 14.9 |
| 2 3 −1 | 2.0701 | 43.69 | 2 | 59.6 | 3.1 | 35.3 | 2.9 |
| 3 −1 1 | 2.0393 | 44.39 | 2 | 70.3 | 4.2 | 40.0 | 3.6 |
| 2 0 5 | 2.0346 | 44.49 | 2 | 97.3 | 8.0 | 81.4 | 15.0 |
| −2 1 3 | 2.0272 | 44.67 | 2 | 67.0 | 3.8 | 48.9 | 5.4 |
| 3 3 2 | 2.0187 | 44.86 | 2 | 18.7 | 0.3 | 36.9 | 3.0 |
| 3 −1 0 | 2.0007 | 45.29 | 2 | 42.0 | 1.4 | 34.8 | 2.7 |
| 0 2 −4 | 1.9882 | 45.59 | 2 | 52.3 | 2.2 | 64.6 | 9.1 |
| 3 3 3 | 1.9740 | 45.94 | 2 | 47.4 | 1.8 | 36.1 | 2.8 |
| −1 2 4 | 1.9514 | 46.50 | 2 | 50.6 | 2.0 | 40.3 | 3.4 |
| 0 2 5 | 1.9468 | 46.62 | 2 | 59.7 | 2.7 | 46.2 | 4.5 |
| 1 −2 4 | 1.9390 | 46.81 | 2 | 53.3 | 2.1 | 39.8 | 3.3 |
| 2 −2 3 | 1.9363 | 46.88 | 2 | 67.5 | 3.4 | 50.9 | 5.4 |
| 1 −3 2 | 1.9282 | 47.09 | 2 | 57.5 | 2.5 | 40.3 | 3.3 |
| 1 4 1 | 1.9243 | 47.19 | 2 | 141.2 | 14.8 | 98.2 | 19.7 |
| 2 2 −3 | 1.9113 | 47.53 | 2 | 44.2 | 1.4 | 37.5 | 2.8 |
| 1 4 2 | 1.9101 | 47.57 | 2 | 89.9 | 5.9 | 73.8 | 11.0 |
| 3 −1 3 | 1.9024 | 47.77 | 2 | 52.7 | 2.0 | 37.7 | 2.8 |
| 3 1 −2 | 1.9002 | 47.83 | 2 | 64.3 | 3.0 | 36.3 | 2.6 |
| 3 0 −2 | 1.8861 | 48.21 | 2 | 73.5 | 3.8 | 43.2 | 3.7 |
| 1 4 0 | 1.8758 | 48.49 | 2 | 42.7 | 1.3 | 43.8 | 3.7 |
| 2 4 1 | 1.8638 | 48.82 | 2 | 74.4 | 3.8 | 48.1 | 4.5 |
| 2 0 −4 | 1.8437 | 49.39 | 2 | 60.4 | 2.4 | 68.9 | 9.0 |
| 1 4 3 | 1.8370 | 49.58 | 2 | 52.5 | 1.8 | 45.4 | 3.9 |
| −1 1 5 | 1.8362 | 49.61 | 2 | 67.7 | 3.0 | 42.4 | 3.4 |
| 4 1 2 | 1.8207 | 50.06 | 2 | 105.7 | 7.2 | 60.5 | 6.8 |
| 1 0 6 | 1.8109 | 50.35 | 2 | 66.9 | 2.9 | 55.7 | 5.7 |
| 2 4 0 | 1.7975 | 50.75 | 2 | 64.4 | 2.6 | 40.9 | 3.0 |
| 2 2 6 | 1.7850 | 51.13 | 2 | 83.3 | 4.3 | 42.1 | 3.2 |
| 1 4 −1 | 1.7773 | 51.37 | 2 | 49.7 | 1.5 | 45.0 | 3.6 |
| 4 2 3 | 1.7760 | 51.41 | 2 | 70.9 | 3.1 | 63.3 | 7.1 |
| 1 −3 3 | 1.7710 | 51.56 | 2 | 56.2 | 1.9 | 38.7 | 2.6 |
| −3 1 2 | 1.7591 | 51.94 | 2 | 75.8 | 3.4 | 40.7 | 2.9 |
| 2 0 6 | 1.7495 | 52.25 | 2 | 94.1 | 5.2 | 69.8 | 8.4 |
| 4 0 1 | 1.7290 | 52.91 | 2 | 55.0 | 1.7 | 46.5 | 3.7 |
| 1 4 4 | 1.7232 | 53.10 | 2 | 96.6 | 5.3 | 73.0 | 9.0 |
| 3 −2 0 | 1.7208 | 53.18 | 2 | 30.6 | 0.5 | 41.3 | 2.9 |
| 3 4 2 | 1.7170 | 53.31 | 2 | 52.9 | 1.6 | 47.0 | 3.7 |
| 1 −2 5 | 1.6945 | 54.08 | 2 | 77.2 | 3.2 | 43.1 | 3.0 |
| 4 2 0 | 1.6940 | 54.10 | 2 | 58.5 | 1.9 | 42.0 | 2.9 |
| 3 1 −3 | 1.6932 | 54.12 | 2 | 66.8 | 2.4 | 42.3 | 2.9 |
| 3 4 1 | 1.6900 | 54.23 | 2 | 63.3 | 2.2 | 52.3 | 4.4 |
| 0 2 6 | 1.6759 | 54.73 | 2 | 59.8 | 1.9 | 46.4 | 3.5 |
| −3 2 1 | 1.6636 | 55.17 | 2 | 46.1 | 1.1 | 42.9 | 2.9 |
| 1 4 −2 | 1.6504 | 55.64 | 2 | 93.8 | 4.5 | 64.1 | 6.4 |
| 3 4 4 | 1.6396 | 56.04 | 2 | 86.6 | 3.8 | 57.8 | 5.1 |
| 1 3 6 | 1.6362 | 56.17 | 2 | 52.1 | 1.4 | 49.7 | 3.8 |
| 4 1 −1 | 1.6311 | 56.36 | 2 | 87.1 | 3.8 | 56.2 | 4.8 |
| 3 4 0 | 1.6239 | 56.63 | 2 | 44.6 | 1.0 | 45.3 | 3.1 |
| 1 −4 1 | 1.6131 | 57.05 | 2 | 53.2 | 1.4 | 45.7 | 3.1 |
| 3 −1 5 | 1.6118 | 57.10 | 2 | 67.3 | 2.2 | 53.7 | 4.3 |
| 3 2 −3 | 1.6085 | 57.23 | 2 | 63.8 | 1.9 | 46.7 | 3.3 |
| −1 4 2 | 1.6082 | 57.24 | 2 | 53.8 | 1.4 | 59.3 | 5.2 |
| 4 1 5 | 1.5988 | 57.61 | 2 | 86.9 | 3.6 | 58.2 | 5.0 |
| 1 4 5 | 1.5903 | 57.94 | 2 | 52.1 | 1.3 | 54.2 | 4.3 |
| 4 −1 2 | 1.5809 | 58.32 | 2 | 76.6 | 2.7 | 45.2 | 3.0 |
| −1 1 6 | 1.5807 | 58.33 | 2 | 57.0 | 1.5 | 42.6 | 2.6 |
| −3 2 2 | 1.5750 | 58.56 | 2 | 56.4 | 1.4 | 47.9 | 3.3 |
| 4 −1 3 | 1.5437 | 59.87 | 2 | 54.8 | 1.3 | 48.5 | 3.3 |
| −1 4 3 | 1.5361 | 60.20 | 2 | 71.7 | 2.2 | 48.7 | 3.3 |
| 3 0 −4 | 1.5160 | 61.08 | 2 | 49.0 | 1.0 | 47.8 | 3.1 |
| −4 1 1 | 1.4896 | 62.28 | 2 | 66.5 | 1.7 | 44.7 | 2.6 |
| 4 3 −1 | 1.4861 | 62.44 | 2 | 73.3 | 2.1 | 49.1 | 3.2 |
| 4 1 6 | 1.4785 | 62.80 | 2 | 48.2 | 0.9 | 45.7 | 2.7 |
| 3 2 −4 | 1.4426 | 64.55 | 2 | 39.8 | 0.6 | 49.2 | 3.0 |
| 4 4 0 | 1.4237 | 65.51 | 2 | 54.6 | 1.1 | 49.0 | 2.9 |
| 5 0 2 | 1.3910 | 67.25 | 2 | 58.6 | 1.1 | 48.7 | 2.8 |
| −3 3 2 | 1.3854 | 67.56 | 2 | 79.6 | 2.1 | 67.8 | 5.4 |
| 5 0 4 | 1.3468 | 69.77 | 2 | 66.7 | 1.4 | 56.3 | 3.5 |
| −2 4 3 | 1.3433 | 69.98 | 2 | 72.6 | 1.6 | 63.9 | 4.6 |

## Limits

As a test, six supercells were drawn from the harmonic phonons' own distribution of displacements, with zero-point motion. This is the rms force that the harmonic constants miss in them, as a share of the whole, at the first of 100, 300 and 600 K where it passes 40%. The test's supercell is smaller than the phonons', and has harmonic constants of its own. A large share need not shift an element's mean frequency much.

| T (K) | All atoms of S1 | F | Si | Sc | As |
| --- | --- | --- | --- | --- | --- |
| 300 | 55% | 63% | 41% | 33% | 33% |

Texture, absorption, anomalous scattering and diffuse scattering are left out. No thermal expansion could be calculated for S1, so its cell is the static one, and a warm sample's lines would shift. With the force constants interpolated between the supercell's own wave vectors, S1 has imaginary modes down to 0.29i THz, which are left out of any sum that meets them. At q = (0, 1/8, 1/4) in the conventional cell's reciprocal axes, interpolation gives 0.29i THz, and a supercell that holds that wave vector gives 0.35 THz. So that mode is an artefact of the interpolation. In S1 55% of the rms force at 300 K isn't harmonic, so its values at that temperature and above are rough. No separate long-range electric term is added to the phonons, so the splitting of longitudinal from transverse optical modes is missing at Γ and rough near it.




Further known sources of error: the form of the fit or interpolation.